# The statistical mechanics of CeTm3Ga2

CeTm3Ga2 is treated as an alloy, with no charges. This works out the orderings within each of its polymorphs, which polymorph is lowest at each temperature, and whether it would split into other compounds. These energies come from a learned interatomic potential, not from DFT, and are for static structures at zero pressure. Heights are in meV per atom above the lowest state that the search found. A structure is given by its space group, its conventional cell in Å and degrees, and one atom of each site, with its Wyckoff position and fractional coordinates. Wave vectors and meshes refer to the primitive cell that was calculated, which isn't always the one printed. An atom's neighbours are those within 1.2 times the distance of its nearest, with each distance scaled by the two atoms' covalent radii, and any within the sum of those radii.

## Exchanges

The energy in eV to exchange two atoms and relax, from the cheapest to the dearest exchange tried:
In S1, in a cell of 48 atoms: Ga with Ce, 1.91 to 2.24; Ga with Tm, 1.90 to 2.30; Ce with Tm, 0.16 to 0.32.
In S372, in a cell of 48 atoms: Ga with Ce, 1.50 to 2.40; Ga with Tm, 1.59 to 2.28; Ce with Tm, -0.07 to 0.13.
In S413, in a cell of 48 atoms: Ga with Ce, 1.51 to 1.98; Ga with Tm, 1.72 to 2.37; Ce with Tm, 0.04 to 0.17.
In S467, in a cell of 48 atoms: Ga with Ce, 1.51 to 2.51; Ga with Tm, 1.67 to 2.23; Ce with Tm, 0.13 to 0.24.
In S484, in a cell of 48 atoms: Ga with Ce, 1.65 to 2.68; Ga with Tm, 1.77 to 2.29; Ce with Tm, -0.08 to 0.15.
In S589, in a cell of 48 atoms: Ga with Ce, 1.16 to 2.09; Ga with Tm, 1.58 to 2.03; Ce with Tm, -0.12 to 0.22.
In S689, in a cell of 48 atoms: Ga with Ce, 1.39 to 2.05; Ga with Tm, 1.64 to 2.22; Ce with Tm, -0.04 to 0.10.
In S737, in a cell of 48 atoms: Ga with Ce, 1.29 to 1.70; Ga with Tm, 1.44 to 2.05; Ce with Tm, -0.13 to 0.04.
In S795, in a cell of 36 atoms: Ga with Ce, 1.41 to 2.51; Ga with Tm, 1.30 to 2.01; Ce with Tm, -0.27 to 0.19.
In S830, in a cell of 48 atoms: Ga with Ce, 1.62 to 2.80; Ga with Tm, 1.82 to 2.33; Ce with Tm, 0.15 to 0.20.
In S898, in a cell of 36 atoms: Ga with Ce, 1.62 to 2.71; Ga with Tm, 1.72 to 3.12; Ce with Tm, 0.08 to 0.24.

## Framework F1

Framework F1 was taken from state S1. In its cell of 48 atoms, Ce and Tm share sites, which gives 10518300 arrangements. With the shared sites taken as alike it has space group Pnma, and 32 symmetry operations map the cell on itself. 4333 distinct ones were relaxed. A lattice cluster expansion proposed most of them, by importance sampling, but every energy is the potential's own.

At 300 K, kT = 0.02585 eV. For F1, the 10 largest terms g exp(−ΔE/kT), with ΔE in eV for the cell of 48 atoms above its lowest ordering, and g the number of arrangements that an ordering stands for:
4 × exp(−0.0000/0.02585) = 4
8 × exp(−0.0776/0.02585) = 0.3974
4 × exp(−0.0607/0.02585) = 0.3827
16 × exp(−0.1191/0.02585) = 0.1598
32 × exp(−0.1434/0.02585) = 0.1247
559.5 × exp(−0.2199/0.02585) = 0.1132
16 × exp(−0.1287/0.02585) = 0.11
16 × exp(−0.1297/0.02585) = 0.1058
32 × exp(−0.1484/0.02585) = 0.1028
32 × exp(−0.1521/0.02585) = 0.08908
The other 4323 orderings add 1.863.
Z = 7.449, so F = −kT ln Z = -0.0519 eV for the cell, or -1.08 meV/atom. The mean ΔE is 0.0795 eV, so S = ln Z + ⟨ΔE⟩/kT = 2.008 + 3.075 = 5.083 k for the cell, against ln 10518300 = 16.169 k for a random arrangement.

At 900 K, kT = 0.07756 eV. For F1, the 10 largest terms g exp(−ΔE/kT), with ΔE in eV for the cell of 48 atoms above its lowest ordering, and g the number of arrangements that an ordering stands for:
6797 × exp(−0.3940/0.07756) = 42.25
2207 × exp(−0.3078/0.07756) = 41.73
984.5 × exp(−0.2469/0.07756) = 40.79
6616 × exp(−0.4068/0.07756) = 34.91
1365 × exp(−0.2889/0.07756) = 32.93
559.5 × exp(−0.2199/0.07756) = 32.85
726.8 × exp(−0.2406/0.07756) = 32.66
1677 × exp(−0.3058/0.07756) = 32.54
6366 × exp(−0.4116/0.07756) = 31.53
4023 × exp(−0.3771/0.07756) = 31.09
The other 4323 orderings add 7889.
Z = 8242, so F = −kT ln Z = -0.6993 eV for the cell, or -14.57 meV/atom. The mean ΔE is 0.4775 eV, so S = ln Z + ⟨ΔE⟩/kT = 9.017 + 6.157 = 15.174 k for the cell, against ln 10518300 = 16.169 k for a random arrangement.

For F1 against temperature: the mean energy and the free energy of the arrangements (meV/atom above the lowest state, without vibrations), their entropy and heat capacity (k per atom), the lowest ordering's share, and the Warren–Cowley parameters of nearest shared sites (Ce-Tm), which are negative where unlike neighbours are commoner than by chance. Where the atoms' sizes differ much, that shell can miss the longer bonds, and since the parameters are normalised by the overall composition they can then pass their usual bounds. An ordering's symmetry copies count as arrangements here. A random arrangement's entropy is 0.337 k per atom.
100 K: E 0.0, F -0.2, S 0.029, C 0.001, lowest 100%, α 0.17
200 K: E +0.1, F -0.5, S 0.038, C 0.051, lowest 93%, α 0.17
300 K: E +1.7, F -1.1, S 0.106, C 0.322, lowest 54%, α 0.13; 16% rests on samples worth 32 independent ones
450 K: E +5.6, F -3.4, S 0.232, C 0.226, lowest 6.1%, α 0.04; 70% rests on samples worth 104 independent ones
600 K: E +7.8, F -6.7, S 0.282, C 0.129, lowest 0.8%, α 0.01; 89% rests on samples worth 296 independent ones
750 K: E +9.1, F -10.6, S 0.305, C 0.078, lowest 0.2%, α 0.00; 95% rests on samples worth 586 independent ones
900 K: E +9.9, F -14.6, S 0.316, C 0.050, lowest under 0.05%, α -0.01; 97% rests on samples worth 851 independent ones
1050 K: E +10.5, F -18.7, S 0.323, C 0.034, lowest under 0.05%, α -0.01; 98% rests on samples worth 1039 independent ones
1200 K: E +10.9, F -22.9, S 0.326, C 0.024, lowest under 0.05%, α -0.01; 98% rests on samples worth 1161 independent ones
1500 K: E +11.3, F -31.4, S 0.331, C 0.014, lowest under 0.05%, α -0.02; 99% rests on samples worth 1285 independent ones
1800 K: E +11.6, F -40.0, S 0.333, C 0.009, lowest under 0.05%, α -0.02; 99% rests on samples worth 1331 independent ones

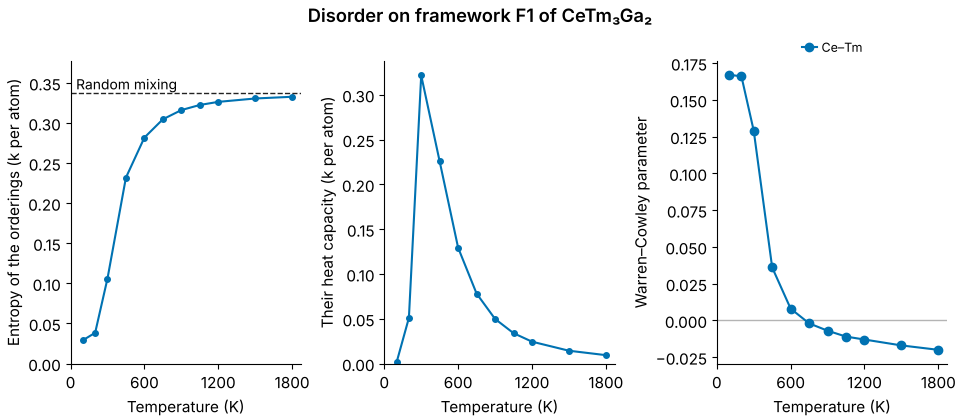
The orderings of framework F1 in equilibrium, without vibrations. Their entropy is 0.106 k per atom at 300 K and 0.316 at 900 K, against 0.337 for random mixing. A negative Warren–Cowley parameter means that unlike neighbours are commoner than by chance.

The lowest ordering of F1:
P21/m; a 9.404, b 4.793, c 13.122, α 90.0, β 93.0, γ 90.0
Ce 2e 0.317 0.750 0.778
Ce 2e 0.437 0.250 0.906
Tm 2e 0.075 0.250 0.659
Tm 2e 0.208 0.750 0.522
Tm 2e 0.190 0.750 0.024
Tm 2e 0.573 0.750 0.583
Tm 2e 0.712 0.250 0.727
Tm 2e 0.943 0.750 0.824
Ga 2e 0.894 0.750 0.108
Ga 2e 0.606 0.750 0.358
Ga 2e 0.358 0.250 0.144
Ga 2e 0.106 0.250 0.402
Ce has 11 or 12 neighbours at 3.10–3.72 Å (uncounted ones from 3.48); Tm has 11 to 13 neighbours at 2.89–3.72 Å (uncounted ones from 3.32); Ga has 9 or 10 neighbours at 2.89–3.50 Å.
Volume 24.61 Å³/atom. Energy 0.0 meV/atom.

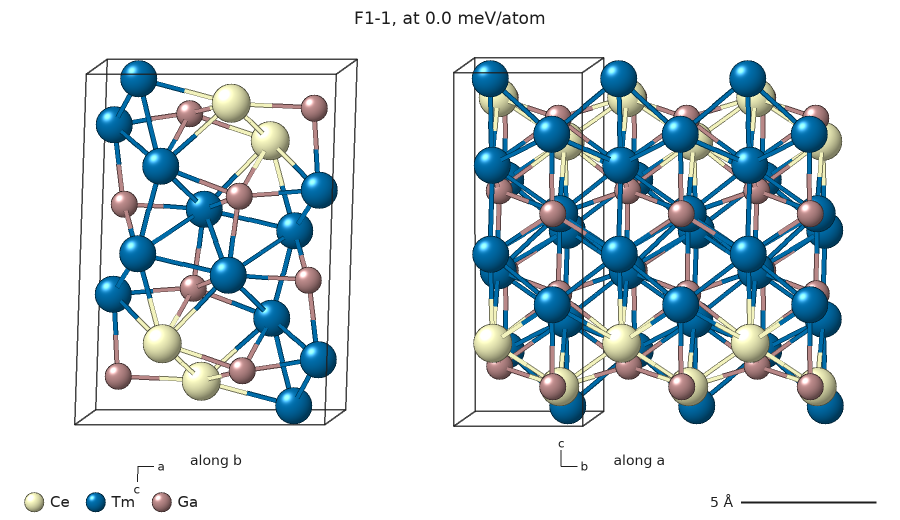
F1-1, at 0.0 meV/atom, seen along b (left) and along a (right), with its conventional cell outlined.

The special quasirandom structure of F1, relaxed:
P1; a 9.650, b 10.562, c 13.947, α 80.2, β 69.9, γ 62.9
Ce 0.860 0.297 0.227
Ce 0.533 0.205 0.972
Ce 0.598 0.314 0.721
Ce 0.136 0.568 0.412
Ce 0.086 0.918 0.158
Ce 0.416 0.080 0.848
Ce 0.119 0.309 0.724
Ce 0.359 0.426 0.604
Tm 0.183 0.059 0.333
Tm 0.788 0.197 0.476
Tm 0.113 0.434 0.085
Tm 0.379 0.581 0.916
Tm 0.637 0.709 0.768
Tm 0.321 0.939 0.668
Tm 0.632 0.556 0.425
Tm 0.713 0.798 0.519
Tm 0.884 0.691 0.270
Tm 0.574 0.934 0.165
Tm 0.921 0.073 0.832
Tm 0.959 0.798 0.019
Tm 0.865 0.434 0.588
Tm 0.676 0.057 0.332
Tm 0.289 0.195 0.476
Tm 0.366 0.292 0.229
Tm 0.618 0.436 0.079
Tm 0.880 0.570 0.914
Tm 0.133 0.712 0.770
Tm 0.028 0.206 0.980
Tm 0.828 0.936 0.661
Tm 0.219 0.801 0.519
Tm 0.403 0.692 0.269
Tm 0.473 0.801 0.018
Ga 0.225 0.894 0.897
Ga 0.489 0.632 0.646
Ga 0.264 0.115 0.106
Ga 0.007 0.375 0.359
Ga 0.751 0.395 0.850
Ga 0.020 0.111 0.601
Ga 0.745 0.618 0.140
Ga 0.491 0.875 0.392
Ga 0.745 0.881 0.889
Ga 0.984 0.628 0.647
Ga 0.763 0.116 0.103
Ga 0.507 0.372 0.362
Ga 0.241 0.413 0.860
Ga 0.525 0.098 0.601
Ga 0.253 0.596 0.146
Ga 0.978 0.896 0.397
Ce has 11 or 12 neighbours at 2.97–3.70 Å (uncounted ones from 3.36); Tm has 10 to 12 neighbours at 2.90–3.69 Å (uncounted ones from 3.13); Ga has 8 to 10 neighbours at 2.90–3.55 Å (uncounted ones from 3.52).
Volume 24.74 Å³/atom. Energy +10.2 meV/atom.

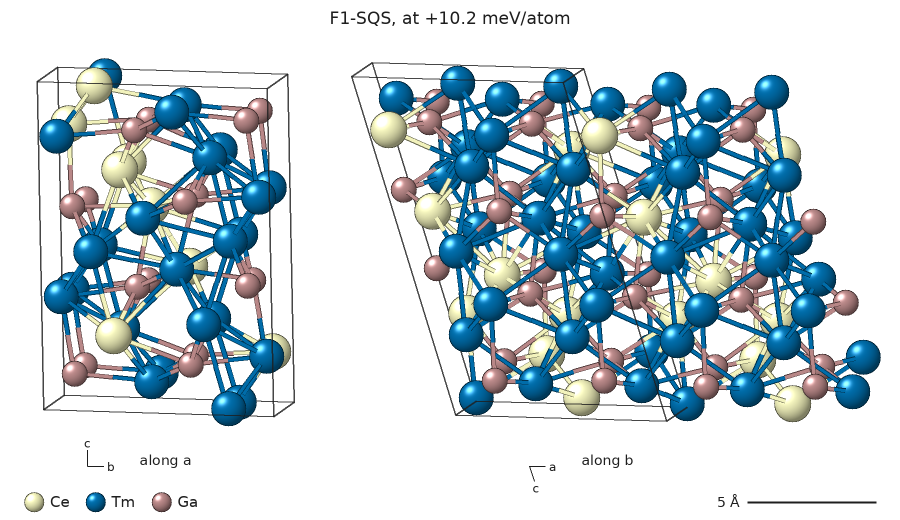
F1-SQS, at +10.2 meV/atom, seen along a (left) and along b (right), with its conventional cell outlined.

## Framework F2

Framework F2 was taken from state S830. In its cell of 48 atoms, Ce and Tm share sites, which gives 10518300 arrangements. With the shared sites taken as alike it has space group Pnma, and 16 symmetry operations map the cell on itself. 1506 distinct ones were relaxed. A lattice cluster expansion proposed most of them, by importance sampling, but every energy is the potential's own.

At 300 K, kT = 0.02585 eV. For F2, the 10 largest terms g exp(−ΔE/kT), with ΔE in eV for the cell of 48 atoms above its lowest ordering, and g the number of arrangements that an ordering stands for:
1 × exp(−0.0000/0.02585) = 1
16 × exp(−0.1335/0.02585) = 0.09137
16 × exp(−0.1675/0.02585) = 0.02454
8 × exp(−0.1518/0.02585) = 0.02256
8 × exp(−0.1540/0.02585) = 0.02071
8 × exp(−0.1545/0.02585) = 0.0203
16 × exp(−0.1728/0.02585) = 0.01997
8 × exp(−0.1560/0.02585) = 0.0192
8 × exp(−0.1587/0.02585) = 0.01727
16 × exp(−0.1807/0.02585) = 0.01473
The other 1496 orderings add 0.1424.
Z = 1.393, so F = −kT ln Z = -0.0086 eV for the cell, or -0.18 meV/atom. The mean ΔE is 0.0509 eV, so S = ln Z + ⟨ΔE⟩/kT = 0.332 + 1.969 = 2.301 k for the cell, against ln 10518300 = 16.169 k for a random arrangement.

At 900 K, kT = 0.07756 eV. For F2, the 10 largest terms g exp(−ΔE/kT), with ΔE in eV for the cell of 48 atoms above its lowest ordering, and g the number of arrangements that an ordering stands for:
3640 × exp(−0.4771/0.07756) = 7.752
491.2 × exp(−0.3226/0.07756) = 7.674
1549 × exp(−0.4280/0.07756) = 6.218
1262 × exp(−0.4167/0.07756) = 5.855
1495 × exp(−0.4328/0.07756) = 5.635
322.5 × exp(−0.3185/0.07756) = 5.31
763.3 × exp(−0.3949/0.07756) = 4.692
1499 × exp(−0.4482/0.07756) = 4.635
1066 × exp(−0.4220/0.07756) = 4.621
1982 × exp(−0.4708/0.07756) = 4.578
The other 1496 orderings add 589.8.
Z = 646.8, so F = −kT ln Z = -0.5019 eV for the cell, or -10.46 meV/atom. The mean ΔE is 0.5013 eV, so S = ln Z + ⟨ΔE⟩/kT = 6.472 + 6.464 = 12.936 k for the cell, against ln 10518300 = 16.169 k for a random arrangement.

For F2 against temperature: the mean energy and the free energy of the arrangements (meV/atom above the lowest state, without vibrations), their entropy and heat capacity (k per atom), the lowest ordering's share, and the Warren–Cowley parameters of nearest shared sites (Ce-Tm), which are negative where unlike neighbours are commoner than by chance. Where the atoms' sizes differ much, that shell can miss the longer bonds, and since the parameters are normalised by the overall composition they can then pass their usual bounds. An ordering's symmetry copies count as arrangements here. A random arrangement's entropy is 0.337 k per atom.
100 K: E +13.8, F +13.8, S 0.000, C 0.000, lowest 100%, α -0.23
200 K: E +13.9, F +13.8, S 0.003, C 0.027, lowest 98%, α -0.23
300 K: E +14.9, F +13.6, S 0.048, C 0.231, lowest 72%, α -0.21; 4.6% rests on samples worth 13 independent ones
450 K: E +18.5, F +12.3, S 0.160, C 0.246, lowest 14%, α -0.14; 42% rests on samples worth 53 independent ones
600 K: E +21.0, F +9.8, S 0.218, C 0.163, lowest 2.3%, α -0.10; 73% rests on samples worth 128 independent ones
750 K: E +22.8, F +6.7, S 0.249, C 0.122, lowest 0.5%, α -0.07; 86% rests on samples worth 208 independent ones
900 K: E +24.3, F +3.4, S 0.270, C 0.099, lowest 0.2%, α -0.05; 92% rests on samples worth 281 independent ones
1050 K: E +25.4, F -0.2, S 0.283, C 0.082, lowest 0.1%, α -0.04; 95% rests on samples worth 342 independent ones
1200 K: E +26.4, F -3.9, S 0.293, C 0.069, lowest under 0.05%, α -0.03; 97% rests on samples worth 389 independent ones
1500 K: E +27.9, F -11.7, S 0.307, C 0.051, lowest under 0.05%, α -0.02; 98% rests on samples worth 441 independent ones
1800 K: E +29.1, F -19.8, S 0.315, C 0.038, lowest under 0.05%, α -0.02; 99% rests on samples worth 459 independent ones

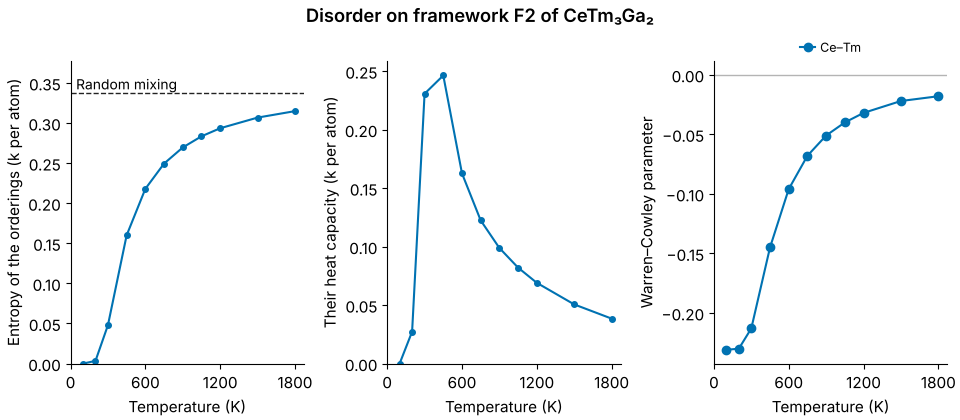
The orderings of framework F2 in equilibrium, without vibrations. Their entropy is 0.048 k per atom at 300 K and 0.270 at 900 K, against 0.337 for random mixing. A negative Warren–Cowley parameter means that unlike neighbours are commoner than by chance.

The lowest ordering of F2:
Pnma; a 8.010, b 4.504, c 17.018, α 90.0, β 90.0, γ 90.0
Ce 4c 0.038 0.750 0.282
Tm 4c 0.116 0.750 0.852
Tm 4c 0.999 0.250 0.431
Tm 4c 0.839 0.250 0.934
Ga 4c 0.739 0.250 0.308
Ga 4c 0.770 0.750 0.052
Ce has 15 neighbours at 3.17–4.15 Å; Tm has 12 or 15 neighbours at 2.93–4.09 Å; Ga has 9 neighbours at 2.93–3.38 Å.
Volume 25.59 Å³/atom. Energy +13.8 meV/atom.

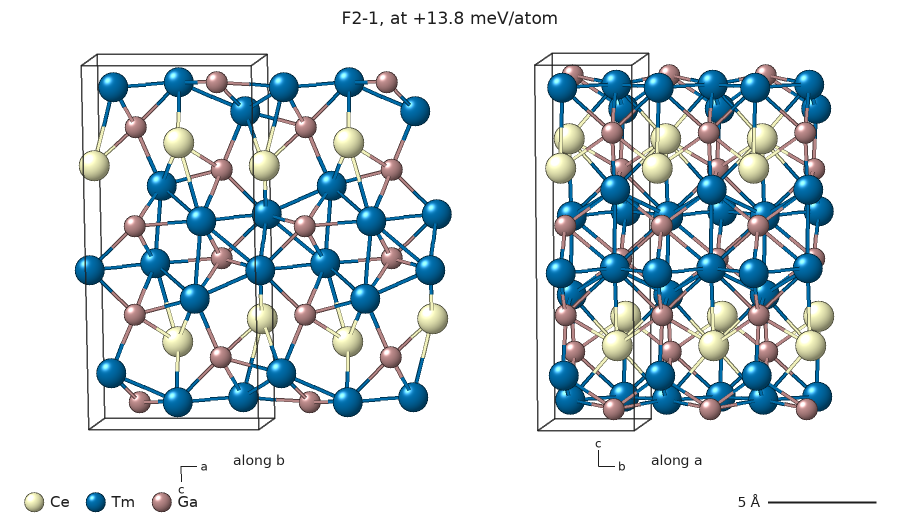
F2-1, at +13.8 meV/atom, seen along b (left) and along a (right), with its conventional cell outlined.

The special quasirandom structure of F2, relaxed:
P1; a 8.719, b 9.026, c 17.732, α 89.7, β 89.9, γ 61.1
Ce 0.331 0.603 0.661
Ce 0.292 0.657 0.434
Ce 0.699 0.348 0.562
Ce 0.152 0.458 0.779
Ce 0.887 0.972 0.426
Ce 0.124 0.502 0.075
Ce 0.800 0.655 0.434
Ce 0.948 0.856 0.938
Tm 0.655 0.444 0.787
Tm 0.602 0.049 0.278
Tm 0.400 0.954 0.720
Tm 0.358 0.546 0.218
Tm 0.685 0.379 0.347
Tm 0.370 0.504 0.933
Tm 0.376 0.996 0.425
Tm 0.431 0.888 0.152
Tm 0.624 0.503 0.071
Tm 0.568 0.118 0.849
Tm 0.626 0.000 0.570
Tm 0.542 0.163 0.065
Tm 0.451 0.848 0.938
Tm 0.098 0.049 0.278
Tm 0.901 0.946 0.720
Tm 0.845 0.547 0.218
Tm 0.183 0.381 0.345
Tm 0.878 0.506 0.932
Tm 0.808 0.614 0.657
Tm 0.930 0.890 0.148
Tm 0.065 0.122 0.847
Tm 0.123 0.998 0.571
Tm 0.045 0.163 0.065
Tm 0.202 0.339 0.560
Ga 0.256 0.760 0.813
Ga 0.502 0.745 0.304
Ga 0.512 0.234 0.694
Ga 0.751 0.248 0.191
Ga 0.498 0.756 0.557
Ga 0.496 0.249 0.441
Ga 0.246 0.769 0.056
Ga 0.749 0.255 0.947
Ga 0.739 0.756 0.810
Ga 0.006 0.737 0.295
Ga 0.000 0.248 0.691
Ga 0.254 0.241 0.195
Ga 0.007 0.731 0.565
Ga 0.003 0.246 0.441
Ga 0.735 0.770 0.056
Ga 0.258 0.235 0.947
Ce has 8 to 14 neighbours at 2.96–4.04 Å (uncounted ones from 3.27); Tm has 7 to 14 neighbours at 2.87–4.23 Å (uncounted ones from 3.19); Ga has 9 neighbours at 2.87–3.45 Å.
Volume 25.46 Å³/atom. Energy +33.4 meV/atom.

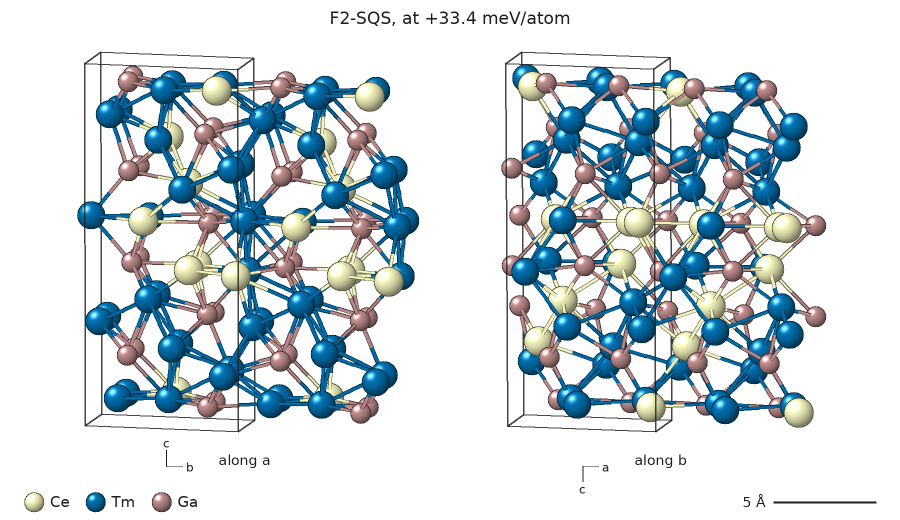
F2-SQS, at +33.4 meV/atom, seen along a (left) and along b (right), with its conventional cell outlined.

## Framework F3

Framework F3 was taken from state S898. In its cell of 36 atoms, Ce and Tm share sites, which gives 134596 arrangements. With the shared sites taken as alike it has space group P-62m, and 16 symmetry operations map the cell on itself. 1243 distinct ones were relaxed. A lattice cluster expansion proposed most of them, by importance sampling, but every energy is the potential's own.

At 300 K, kT = 0.02585 eV. For F3, the 10 largest terms g exp(−ΔE/kT), with ΔE in eV for the cell of 36 atoms above its lowest ordering, and g the number of arrangements that an ordering stands for:
2 × exp(−0.0000/0.02585) = 2
16 × exp(−0.0782/0.02585) = 0.7762
16 × exp(−0.0845/0.02585) = 0.6091
16 × exp(−0.0910/0.02585) = 0.4734
16 × exp(−0.1047/0.02585) = 0.2793
8 × exp(−0.0870/0.02585) = 0.2759
99.9 × exp(−0.1533/0.02585) = 0.2661
112 × exp(−0.1580/0.02585) = 0.2479
16 × exp(−0.1092/0.02585) = 0.234
8 × exp(−0.0913/0.02585) = 0.2338
The other 1233 orderings add 6.938.
Z = 12.33, so F = −kT ln Z = -0.0649 eV for the cell, or -1.80 meV/atom. The mean ΔE is 0.1073 eV, so S = ln Z + ⟨ΔE⟩/kT = 2.512 + 4.152 = 6.664 k for the cell, against ln 134596 = 11.810 k for a random arrangement.

At 900 K, kT = 0.07756 eV. For F3, the 10 largest terms g exp(−ΔE/kT), with ΔE in eV for the cell of 36 atoms above its lowest ordering, and g the number of arrangements that an ordering stands for:
112 × exp(−0.1580/0.07756) = 14.6
99.9 × exp(−0.1533/0.07756) = 13.85
83.59 × exp(−0.1635/0.07756) = 10.15
56.95 × exp(−0.1446/0.07756) = 8.82
67.92 × exp(−0.1695/0.07756) = 7.64
221.2 × exp(−0.2759/0.07756) = 6.303
51.79 × exp(−0.1664/0.07756) = 6.058
16 × exp(−0.0782/0.07756) = 5.835
33.54 × exp(−0.1381/0.07756) = 5.656
16 × exp(−0.0845/0.07756) = 5.383
The other 1233 orderings add 685.
Z = 769.3, so F = −kT ln Z = -0.5154 eV for the cell, or -14.32 meV/atom. The mean ΔE is 0.2479 eV, so S = ln Z + ⟨ΔE⟩/kT = 6.645 + 3.197 = 9.842 k for the cell, against ln 134596 = 11.810 k for a random arrangement.

For F3 against temperature: the mean energy and the free energy of the arrangements (meV/atom above the lowest state, without vibrations), their entropy and heat capacity (k per atom), the lowest ordering's share, and the Warren–Cowley parameters of nearest shared sites (Ce-Tm), which are negative where unlike neighbours are commoner than by chance. Where the atoms' sizes differ much, that shell can miss the longer bonds, and since the parameters are normalised by the overall composition they can then pass their usual bounds. An ordering's symmetry copies count as arrangements here. A random arrangement's entropy is 0.328 k per atom.
100 K: E +15.6, F +15.4, S 0.020, C 0.007, lowest 100%, α -0.14
200 K: E +16.6, F +15.0, S 0.092, C 0.268, lowest 65%, α -0.13; 3.2% rests on samples worth 12 independent ones
300 K: E +18.6, F +13.8, S 0.185, C 0.148, lowest 16%, α -0.10; 18% rests on samples worth 17 independent ones
450 K: E +19.8, F +11.1, S 0.226, C 0.076, lowest 3.0%, α -0.07; 33% rests on samples worth 30 independent ones
600 K: E +20.7, F +8.0, S 0.246, C 0.070, lowest 1.0%, α -0.06; 44% rests on samples worth 54 independent ones
750 K: E +21.6, F +4.7, S 0.262, C 0.067, lowest 0.5%, α -0.04; 52% rests on samples worth 90 independent ones
900 K: E +22.5, F +1.3, S 0.273, C 0.062, lowest 0.3%, α -0.04; 58% rests on samples worth 134 independent ones
1050 K: E +23.2, F -2.3, S 0.283, C 0.056, lowest 0.2%, α -0.03; 63% rests on samples worth 180 independent ones
1200 K: E +23.9, F -6.0, S 0.290, C 0.051, lowest 0.1%, α -0.02; 66% rests on samples worth 221 independent ones
1500 K: E +25.1, F -13.7, S 0.300, C 0.041, lowest 0.1%, α -0.02; 72% rests on samples worth 283 independent ones
1800 K: E +26.0, F -21.5, S 0.307, C 0.033, lowest under 0.05%, α -0.02; 76% rests on samples worth 319 independent ones

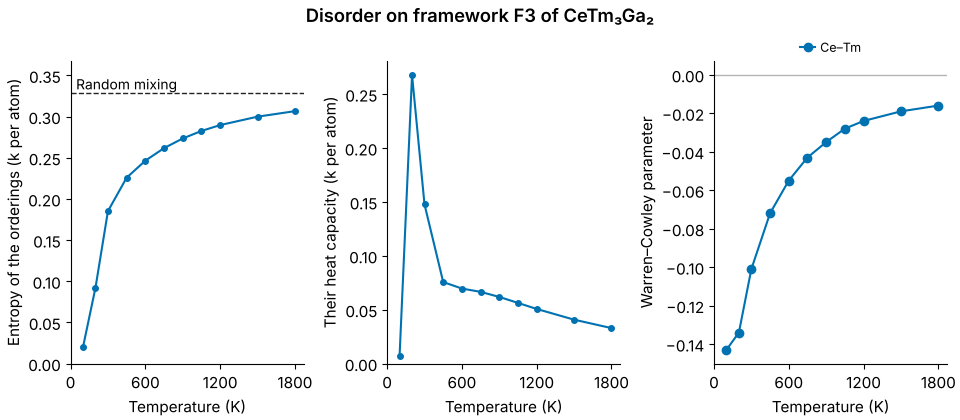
The orderings of framework F3 in equilibrium, without vibrations. Their entropy is 0.185 k per atom at 300 K and 0.273 at 900 K, against 0.328 for random mixing. A negative Warren–Cowley parameter means that unlike neighbours are commoner than by chance.

The lowest ordering of F3:
P-62m; a 7.894, b 7.894, c 8.568, α 90.0, β 90.0, γ 120.0
Ce 3g 0.404 0.404 0.500
Tm 3f 0.000 0.597 0.000
Tm 6i 0.741 0.741 0.754
Ga 1a 0.000 0.000 0.000
Ga 4h 0.333 0.667 0.235
Ga 1b 0.000 0.000 0.500
Ce has 15 neighbours at 3.19–4.16 Å; Tm has 11 or 12 neighbours at 2.94–3.55 Å; Ga has 9 neighbours at 2.94–3.31 Å.
Volume 25.69 Å³/atom. Energy +15.6 meV/atom.

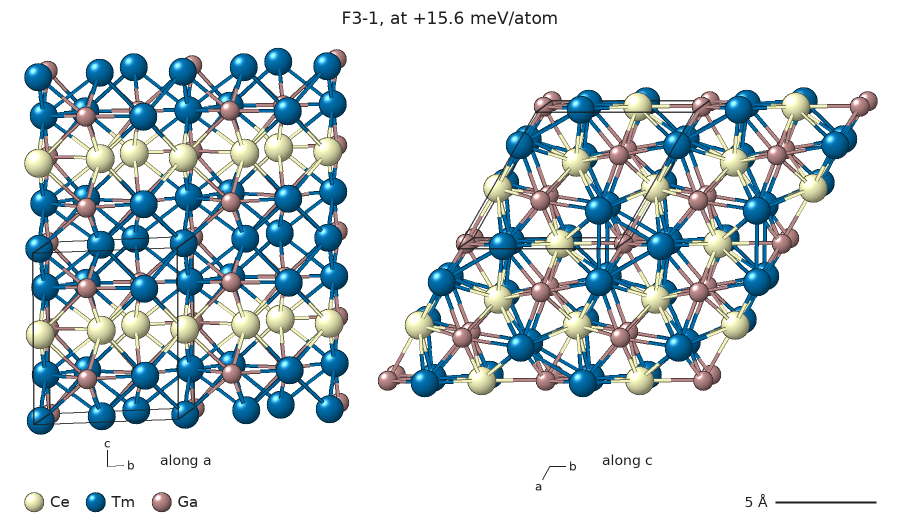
F3-1, at +15.6 meV/atom, seen along a (left) and along c (right), with its conventional cell outlined.

The special quasirandom structure of F3, relaxed:
P1; a 7.859, b 11.543, c 11.621, α 94.2, β 109.6, γ 109.7
Ce 0.396 0.747 0.242
Ce 0.005 0.985 0.746
Ce 0.007 0.242 0.494
Ce 0.263 0.758 0.505
Ce 0.004 0.719 0.705
Ce 0.401 0.496 0.500
Tm 0.002 0.956 0.452
Tm 0.604 0.047 0.547
Tm 0.592 0.295 0.297
Tm 0.001 0.203 0.204
Tm 0.731 0.623 0.370
Tm 0.409 0.002 0.002
Tm 0.740 0.877 0.124
Tm 0.257 0.001 0.256
Tm 0.412 0.255 0.757
Tm 0.001 0.454 0.956
Tm 0.590 0.546 0.045
Tm 0.594 0.798 0.796
Tm 0.749 0.129 0.879
Tm 0.993 0.493 0.245
Tm 0.743 0.375 0.631
Tm 0.997 0.748 0.993
Tm 0.259 0.253 0.006
Tm 0.253 0.508 0.753
Ga 0.003 0.003 0.007
Ga 0.664 0.042 0.287
Ga 0.669 0.795 0.533
Ga 0.980 0.746 0.243
Ga 0.356 0.972 0.709
Ga 0.348 0.201 0.462
Ga 0.978 0.497 0.497
Ga 0.664 0.541 0.797
Ga 0.666 0.292 0.043
Ga 0.007 0.254 0.757
Ga 0.327 0.453 0.205
Ga 0.336 0.711 0.956
Ce has 8 to 12 neighbours at 2.97–3.67 Å (uncounted ones from 3.27); Tm has 6 to 13 neighbours at 2.88–4.13 Å (uncounted ones from 3.13); Ga has 9 neighbours at 2.88–3.32 Å.
Volume 25.39 Å³/atom. Energy +34.3 meV/atom.

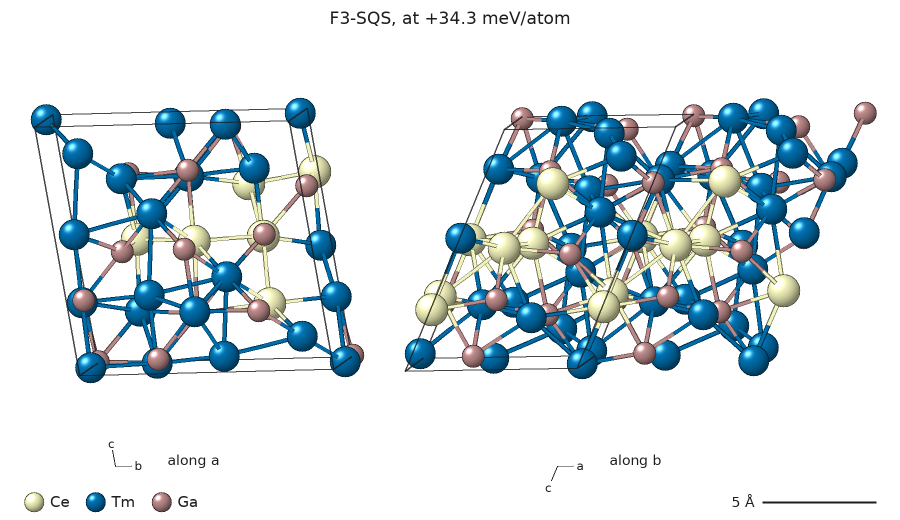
F3-SQS, at +34.3 meV/atom, seen along a (left) and along b (right), with its conventional cell outlined.

## Competing phases

80 phases of these elements were relaxed in the same potential. They are known or predicted structures, some with an element swapped. The lowest mixture of them with the composition CeTm3Ga2, by shares of the atoms, with formation energies in eV per atom:
0.1667 of Ce (Fm-3m), 0.0000
The mixture's formation energy is -0.4922 and that of the lowest state of CeTm3Ga2 is -0.4700 eV per atom, so the crystal lies 22.3 meV/atom above the mixture at 0 K, without zero-point energy. A competing phase that the list lacks would raise that height.

Other phases, with the space group that each started in, its formation energy in eV per atom and its height in meV per atom above that mixture's plane, which isn't unique, as the mixture has fewer phases than elements:
Tm (P63/mmc) 0.000, 0
CeTm2 (R-3m) 0.005, +5
Tm (R-3m) 0.010, +10
CeTm3 (P63/mmc) 0.013, +13
Ce (P63/mmc) 0.014, +14
Tm (P63/mmc) 0.016, +16
Ce2TmGa2 (P4/mbm) -0.556, +35
CeTm3 (Pm-3m) 0.037, +37
CeTm3 (I4/mmm) 0.038, +38
Ce3Ga (Pm-3m) -0.323, +46
Ce3Ga (P63/mmc) -0.321, +48
Ce3Ga (P21/m) -0.321, +48
Ce2Ga (Pnma) -0.443, +49
Ce9Ga4 (I4/m) -0.397, +57
Ce7Ga3 (C2/m) -0.386, +58
Ce5Ga3 (I4/mcm) -0.494, +59
Ce5Ga3 (I4/mcm) -0.492, +62
Ce7Ga (Fm-3m) -0.119, +66
Ce3Ga2 (I4/mcm) -0.523, +68
Ce2Ga (P63/mmc) -0.424, +69
Ce4Ga (I4/m) -0.222, +74
Ce5Ga (Cmmm) -0.171, +75
Ce5Ga2 (C2/m) -0.341, +81
Ce5Ga3 (C2/m) -0.470, +84
Ce3Ga2 (P4/mbm) -0.505, +86
Ce3Ga2 (P42/mnm) -0.502, +89
Ce7Ga2 (C2/m) -0.230, +98
Ce2Ga (I4/mcm) -0.394, +99
CeTmGa2 (Fm-3m) -0.634, +105
CeGa (Cmcm) -0.628, +110
CeGa (I4/mmm) -0.626, +112
CeGa (Pnma) -0.626, +113
CeGa (Cmcm) -0.602, +136
Ce3Ga5 (Cmcm) -0.700, +223
Ce3Ga5 (Pnma) -0.697, +226
CeGa2 (P6/mmm) -0.750, +235
CeGa2 (I41/amd) -0.738, +246
CeGa2 (Imma) -0.691, +293
Ce3Ga8 (Immm) -0.664, +410
CeGa3 (P63/mmc) -0.646, +462
CeGa3 (R-3m) -0.622, +486
CeGa3 (P63/mmc) -0.622, +486
Ce3Ga11 (Immm) -0.557, +604
CeGa4 (Imma) -0.517, +664
CeGa4 (I4/mmm) -0.504, +677
CeGa5 (Immm) -0.393, +838
CeGa6 (P4/nbm) -0.400, +866
Ga (Cmce) 0.000, +1477
Ga (Cmcm) 0.018, +1495
Ga (I4/mmm) 0.018, +1495
Ga (Cmcm) 0.021, +1498

## The polymorphs against temperature

A polymorph is one ordered structure, or one framework with all its orderings, and states of nearly the same structure count as one. Its free energy is its static energy, with the free energy of its own orderings if it has any, plus harmonic vibrations, which for a framework are interpolated between those of up to three orderings. The symmetry copies of a framework's lowest ordering don't count as entropy in it. Polymorphs don't mix: at each temperature the crystal takes the one of lowest free energy. The harmonic estimate flatters floppy frameworks, above all when hot, and knows nothing of melting. Orderings are worked out for only a few frameworks at most, so any other polymorph has no entropy of mixing, and its free energy is an upper bound.

The polymorphs in order of free energy at 300 K, with the space group (at a tolerance of its own, so it can differ from the other tables') and the volume in Å³/atom of the lowest state, and the energy in meV per atom above the products: static, and then the free energy at 100, 300, 600 and 900 K:
F1, P21/m, 24.61: +22.2; +20.7, +17.6, +6.7, -1.7 (orderings of one framework)
S304, P1, 25.17: +29.2; +27.6, +24.9, +20.8, +21.0
F2, Pnma, 25.59: +36.1; +34.3, +31.3, +22.0, +14.3 (orderings of one framework)
F3, P-62m, 25.69: +37.8; +36.0, +31.3, +20.7, +13.3 (orderings of one framework)
S947, Pm, 24.96: +42.5; +40.6, +37.6, +32.9, +32.5 (vibrations borrowed from the most alike state)
S952, Cm, 25.78: +42.4; +40.7, +38.1, +33.3, +32.8 (its lowest state is S946; vibrations borrowed from the most alike state)
S945, Cmc21, 24.17: +42.2; +40.6, +38.2, +34.3, +34.7 (vibrations borrowed from the most alike state)
S956, P1, 24.17: +43.4; +41.6, +38.6, +34.0, +33.7 (vibrations borrowed from the most alike state)
S941, Pm, 24.53: +41.9; +40.6, +38.7, +35.7, +36.9 (vibrations borrowed from the most alike state)
S957, R-3, 24.22: +43.9; +42.0, +38.9, +34.1, +33.6 (vibrations borrowed from the most alike state)
S965, Cm, 24.30: +45.7; +43.6, +40.1, +34.7, +33.6 (vibrations borrowed from the most alike state)
S963, Pm, 24.85: +45.5; +43.9, +41.3, +37.1, +37.3 (vibrations borrowed from the most alike state)
S967, Pbcn, 24.70: +46.1; +44.3, +41.3, +36.7, +36.3 (vibrations borrowed from the most alike state)

Would CeTm3Ga2 split into other compounds? At each temperature in K, its lowest polymorph, that polymorph's free energy in meV per atom above the products', so that it splits where this is positive, and the reaction:

The products are the lowest mixture of the competing phases at each temperature, as ordered harmonic solids or ideal gases at 1 bar. There are no liquids, so a temperature at which a gas appears is rough. They form no solid solutions, which flatters a hot crystal. Nothing here says how fast it would split.

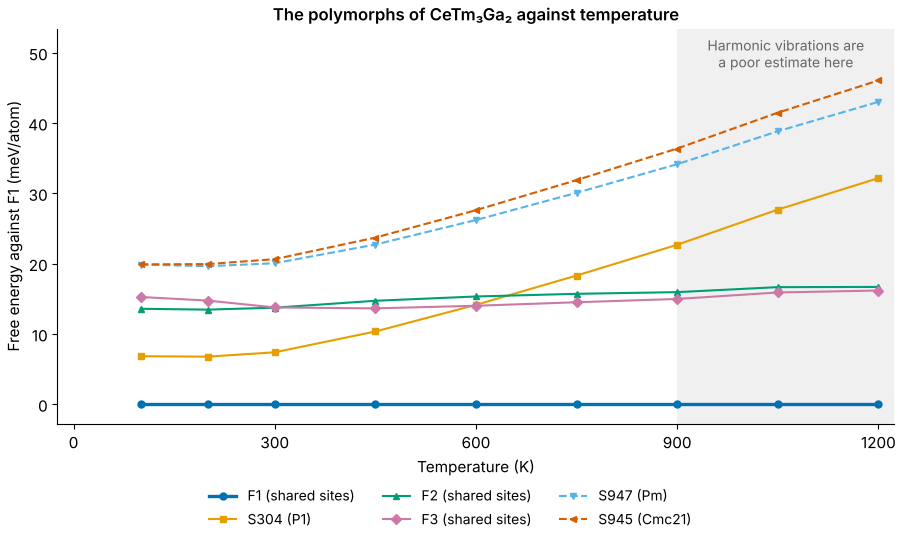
The free energies of the 6 polymorphs that come nearest to the lowest at some temperature up to 900 K, each with harmonic vibrations and any orderings of its own. The lowest is F1 from 100 to 900 K. The next is S304 at 300 K, 7.4 meV/atom higher, and F3 at 900 K, 15.0 meV/atom higher. Dashed lines are rough: S947 and S945 have a like state's vibrations.

